# The statistical mechanics of Ta5Sb4As5Se8N18

The nominal charges in Ta5Sb4As5Se8N18 are Ta +5, Sb +5, As +5, Se -2 and N -3. This works out the orderings within each of its polymorphs, which polymorph is lowest at each temperature, and whether it would split into other compounds. These energies come from a learned interatomic potential, not from DFT, and are for static structures at zero pressure. Heights are in meV per atom above the lowest state that the search found. A structure is given by its space group, its conventional cell in Å and degrees, and one atom of each site, with its Wyckoff position and fractional coordinates. Wave vectors and meshes refer to the primitive cell that was calculated, which isn't always the one printed. An atom's neighbours are those within 1.2 times the distance of its nearest, with each distance scaled by the two atoms' covalent radii, and any within the sum of those radii.

## Exchanges

The energy in eV to exchange two atoms and relax, from the cheapest to the dearest exchange tried:
In S1, in a cell of 40 atoms: N with Se, 2.25 to 6.46; As with Sb, 0.17 to 0.49; As with Ta, 2.53 to 5.66; Sb with Ta, 2.45 to 6.50.
In S4, in a cell of 40 atoms: N with Se, 2.44 to 5.29; As with Sb, -0.07 to 0.51; As with Ta, 2.17 to 5.32; Sb with Ta, 2.53 to 5.45.
In S5, in a cell of 40 atoms: N with Se, 1.90 to 5.44; As with Sb, -0.05 to 0.51; As with Ta, 2.30 to 6.15; Sb with Ta, 2.49 to 5.97.
In S5883, in a cell of 40 atoms: N with Se, -4.32 to 0.67; As with Sb, -5.24 to 0.22; As with Ta, -4.62 to 1.18; Sb with Ta, -1.44 to 0.75.

## Framework F1

Framework F1 was taken from state S1. In its cell of 40 atoms, As and Ta share sites, which gives 252 arrangements. With the shared sites taken as alike it has space group P1, and 1 symmetry operations map the cell on itself. Symmetry leaves 252 distinct ones, and all were relaxed. In 229 the atoms left the framework as they relaxed. Most random orderings don't keep this framework.

At 300 K, kT = 0.02585 eV. For F1, the 10 largest terms g exp(−ΔE/kT), with ΔE in eV for the cell of 40 atoms above its lowest ordering, and g the number of arrangements that an ordering stands for:
1 × exp(−0.0000/0.02585) = 1
1 × exp(−1.3019/0.02585) = 1.347e-22
1 × exp(−2.5382/0.02585) = 2.295e-43
1 × exp(−2.7085/0.02585) = 3.154e-46
1 × exp(−2.9700/0.02585) = 1.277e-50
1 × exp(−3.0992/0.02585) = 8.624e-53
1 × exp(−3.1213/0.02585) = 3.665e-53
1 × exp(−3.2514/0.02585) = 2.396e-55
1 × exp(−3.3999/0.02585) = 7.665e-58
1 × exp(−3.4383/0.02585) = 1.736e-58
The other 242 orderings add 0.
Z = 1, so F = −kT ln Z = 0.0000 eV for the cell, or 0.00 meV/atom. The mean ΔE is 0.0000 eV, so S = ln Z + ⟨ΔE⟩/kT = 0.000 + 0.000 = 0.000 k for the cell, against ln 252 = 5.530 k for a random arrangement.

At 900 K, kT = 0.07756 eV. For F1, the 10 largest terms g exp(−ΔE/kT), with ΔE in eV for the cell of 40 atoms above its lowest ordering, and g the number of arrangements that an ordering stands for:
1 × exp(−0.0000/0.07756) = 1
1 × exp(−1.3019/0.07756) = 5.126e-08
1 × exp(−2.5382/0.07756) = 6.123e-15
1 × exp(−2.7085/0.07756) = 6.807e-16
1 × exp(−2.9700/0.07756) = 2.337e-17
1 × exp(−3.0992/0.07756) = 4.418e-18
1 × exp(−3.1213/0.07756) = 3.322e-18
1 × exp(−3.2514/0.07756) = 6.211e-19
1 × exp(−3.3999/0.07756) = 9.152e-20
1 × exp(−3.4383/0.07756) = 5.578e-20
The other 242 orderings add 0.
Z = 1, so F = −kT ln Z = 0.0000 eV for the cell, or 0.00 meV/atom. The mean ΔE is 0.0000 eV, so S = ln Z + ⟨ΔE⟩/kT = 0.000 + 0.000 = 0.000 k for the cell, against ln 252 = 5.530 k for a random arrangement.

For F1 against temperature: the mean energy and the free energy of the arrangements (meV/atom above the lowest state, without vibrations), their entropy and heat capacity (k per atom), the lowest ordering's share, and the Warren–Cowley parameters of nearest shared sites (As-Ta), which are negative where unlike neighbours are commoner than by chance. Where the atoms' sizes differ much, that shell can miss the longer bonds, and since the parameters are normalised by the overall composition they can then pass their usual bounds. An ordering's symmetry copies count as arrangements here. A random arrangement's entropy is 0.138 k per atom.
100 K: E 0.0, F 0.0, S 0.000, C 0.000, lowest 100%, α 0.43
200 K: E 0.0, F 0.0, S 0.000, C 0.000, lowest 100%, α 0.43
300 K: E 0.0, F 0.0, S 0.000, C 0.000, lowest 100%, α 0.43
450 K: E 0.0, F 0.0, S 0.000, C 0.000, lowest 100%, α 0.43
600 K: E 0.0, F 0.0, S 0.000, C 0.000, lowest 100%, α 0.43
750 K: E 0.0, F 0.0, S 0.000, C 0.000, lowest 100%, α 0.43
900 K: E 0.0, F 0.0, S 0.000, C 0.000, lowest 100%, α 0.43
1050 K: E 0.0, F 0.0, S 0.000, C 0.000, lowest 100%, α 0.43
1200 K: E 0.0, F 0.0, S 0.000, C 0.000, lowest 100%, α 0.43
1500 K: E 0.0, F 0.0, S 0.000, C 0.000, lowest 100%, α 0.43
1800 K: E 0.0, F 0.0, S 0.000, C 0.000, lowest 100%, α 0.43

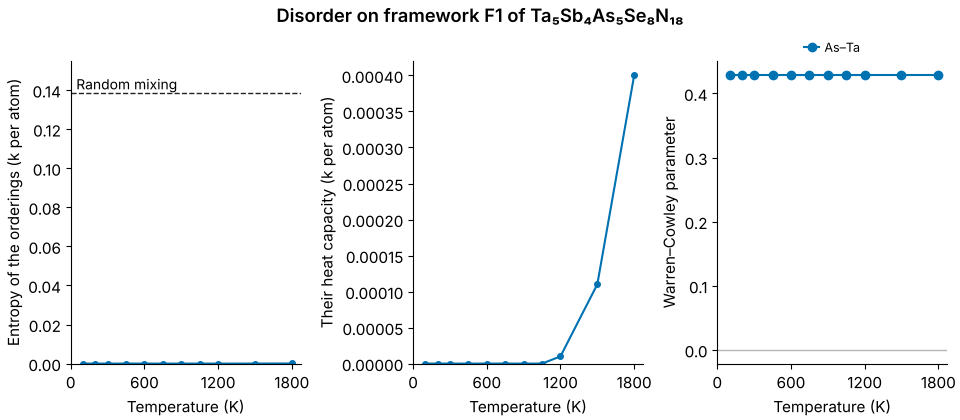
The orderings of framework F1 in equilibrium, without vibrations. Their entropy is 0.000 k per atom at 300 K and 0.000 at 900 K, against 0.138 for random mixing. A negative Warren–Cowley parameter means that unlike neighbours are commoner than by chance.

The lowest ordering of F1:
P1; a 3.551, b 11.572, c 21.837, α 95.9, β 93.5, γ 98.8
Ta 0.157 0.950 0.814
Ta 0.501 0.630 0.828
Ta 0.878 0.442 0.748
Ta 0.345 0.304 0.846
Ta 0.726 0.134 0.755
Sb 0.316 0.012 0.157
Sb 0.229 0.215 0.656
Sb 0.067 0.616 0.021
Sb 0.983 0.405 0.080
As 0.725 0.944 0.003
As 0.309 0.082 0.044
As 0.653 0.654 0.202
As 0.726 0.023 0.903
As 0.077 0.507 0.194
Se 0.348 0.452 0.656
Se 0.907 0.166 0.194
Se 0.475 0.504 0.926
Se 0.129 0.985 0.695
Se 0.100 0.778 0.894
Se 0.842 0.234 0.932
Se 0.564 0.803 0.762
Se 0.655 0.732 0.103
N 0.503 0.010 0.355
N 0.988 0.700 0.615
N 0.561 0.513 0.477
N 0.827 0.302 0.801
N 0.531 0.311 0.332
N 0.335 0.953 0.316
N 0.972 0.606 0.784
N 0.193 0.165 0.473
N 0.398 0.449 0.794
N 0.068 0.228 0.447
N 0.681 0.916 0.492
N 0.192 0.674 0.357
N 0.106 0.703 0.403
N 0.622 0.955 0.538
N 0.592 0.407 0.333
N 0.690 0.452 0.504
N 0.120 0.718 0.572
N 0.247 0.132 0.812
Ta has 5 to 7 Se/N at 1.94–2.79 Å; Sb has 2 to 6 Se at 2.56–4.12 Å (uncounted ones from 3.48, among them N); As has 0 or 1 Se at 2.42–2.43 Å; N–N contacts of 1.10 Å; As–As contacts of 2.44–2.48 Å.
Volume 21.99 Å³/atom. Energy 0.0 meV/atom.

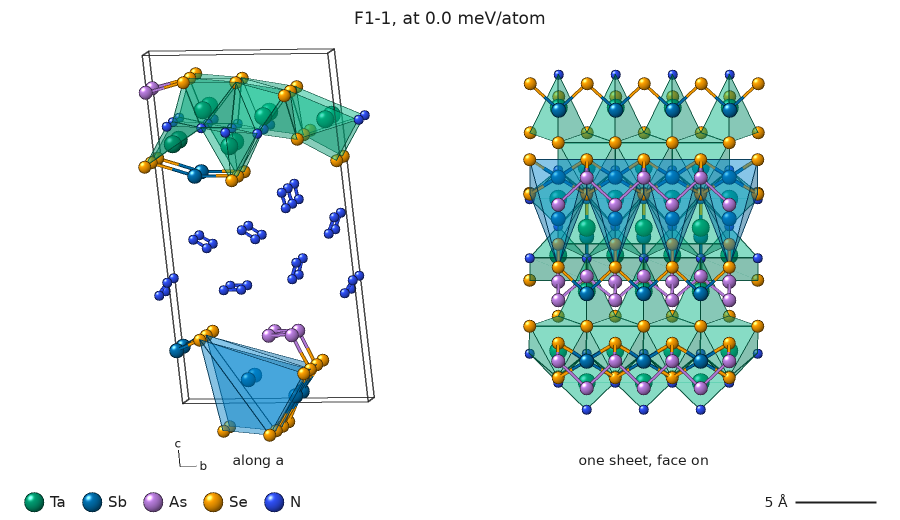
F1-1, at 0.0 meV/atom, seen along a (left) and as one sheet, face on (right), with its conventional cell outlined. Polyhedra are drawn round Ta and Sb where four to nine neighbours enclose it.

The special quasirandom structure of F1, relaxed:
P1; a 3.283, b 12.523, c 24.200, α 79.9, β 86.5, γ 82.6
Ta 0.735 0.092 0.781
Ta 0.822 0.723 0.016
Ta 0.393 0.359 0.251
Ta 0.340 0.918 0.738
Ta 0.842 0.521 0.186
Sb 0.762 0.748 0.133
Sb 0.392 0.825 0.637
Sb 0.503 0.347 0.035
Sb 0.376 0.550 0.083
As 0.238 0.890 0.018
As 0.091 0.360 0.804
As 0.494 0.588 0.769
As 0.895 0.738 0.826
As 0.293 0.867 0.922
Se 0.505 0.619 0.669
Se 0.289 0.562 0.261
Se 0.011 0.401 0.957
Se 0.799 0.055 0.676
Se 0.197 0.096 0.862
Se 0.384 0.661 0.945
Se 0.182 0.245 0.732
Se 0.947 0.320 0.174
N 0.506 0.088 0.289
N 0.822 0.369 0.593
N 0.214 0.566 0.517
N 0.411 0.750 0.780
N 0.676 0.646 0.399
N 0.472 0.177 0.274
N 0.566 0.438 0.774
N 0.985 0.945 0.424
N 0.975 0.594 0.807
N 0.006 0.860 0.447
N 0.550 0.134 0.494
N 0.355 0.341 0.342
N 0.334 0.335 0.388
N 0.478 0.071 0.530
N 0.734 0.561 0.392
N 0.093 0.633 0.539
N 0.903 0.299 0.571
N 0.819 0.924 0.786
Ta has 2 to 6 Se/N at 2.01–2.67 Å; Sb has 1 to 3 Se at 2.52–3.91 Å (uncounted ones from 3.43, among them N); As has 0 to 5 Se/N at 1.85–2.96 Å (uncounted ones from 2.36); N–N contacts of 1.10–1.11 Å; As–As contacts of 2.39 Å.
Volume 24.27 Å³/atom. Energy +270.2 meV/atom.

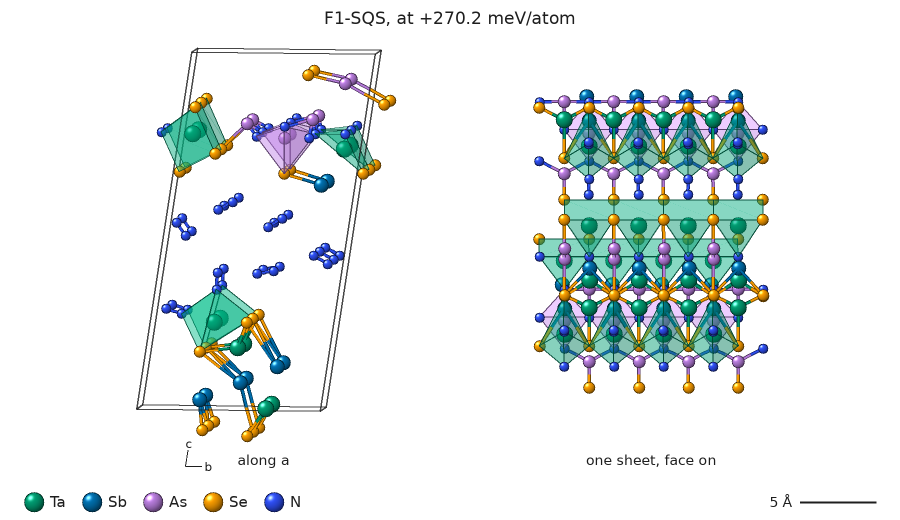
F1-SQS, at +270.2 meV/atom, seen along a (left) and as one sheet, face on (right), with its conventional cell outlined. Polyhedra are drawn round Ta and As where four to nine neighbours enclose it.

## Framework F2

Framework F2 was taken from state S4. In its cell of 40 atoms, As and Ta share sites, which gives 252 arrangements. With the shared sites taken as alike it has space group P1, and 1 symmetry operations map the cell on itself. Symmetry leaves 252 distinct ones, and all were relaxed. In 193 the atoms left the framework as they relaxed.

At 300 K, kT = 0.02585 eV. For F2, the 10 largest terms g exp(−ΔE/kT), with ΔE in eV for the cell of 40 atoms above its lowest ordering, and g the number of arrangements that an ordering stands for:
1 × exp(−0.0000/0.02585) = 1
1 × exp(−1.8508/0.02585) = 8.077e-32
1 × exp(−2.2004/0.02585) = 1.085e-37
1 × exp(−2.4184/0.02585) = 2.355e-41
1 × exp(−2.8109/0.02585) = 6.006e-48
1 × exp(−3.1027/0.02585) = 7.538e-53
1 × exp(−3.2319/0.02585) = 5.083e-55
1 × exp(−3.3162/0.02585) = 1.954e-56
1 × exp(−3.7535/0.02585) = 8.796e-64
1 × exp(−3.8089/0.02585) = 1.032e-64
The other 242 orderings add 0.
Z = 1, so F = −kT ln Z = 0.0000 eV for the cell, or 0.00 meV/atom. The mean ΔE is 0.0000 eV, so S = ln Z + ⟨ΔE⟩/kT = 0.000 + 0.000 = 0.000 k for the cell, against ln 252 = 5.530 k for a random arrangement.

At 900 K, kT = 0.07756 eV. For F2, the 10 largest terms g exp(−ΔE/kT), with ΔE in eV for the cell of 40 atoms above its lowest ordering, and g the number of arrangements that an ordering stands for:
1 × exp(−0.0000/0.07756) = 1
1 × exp(−1.8508/0.07756) = 4.323e-11
1 × exp(−2.2004/0.07756) = 4.77e-13
1 × exp(−2.4184/0.07756) = 2.866e-14
1 × exp(−2.8109/0.07756) = 1.818e-16
1 × exp(−3.1027/0.07756) = 4.224e-18
1 × exp(−3.2319/0.07756) = 7.981e-19
1 × exp(−3.3162/0.07756) = 2.694e-19
1 × exp(−3.7535/0.07756) = 9.582e-22
1 × exp(−3.8089/0.07756) = 4.69e-22
The other 242 orderings add 0.
Z = 1, so F = −kT ln Z = 0.0000 eV for the cell, or 0.00 meV/atom. The mean ΔE is 0.0000 eV, so S = ln Z + ⟨ΔE⟩/kT = 0.000 + 0.000 = 0.000 k for the cell, against ln 252 = 5.530 k for a random arrangement.

For F2 against temperature: the mean energy and the free energy of the arrangements (meV/atom above the lowest state, without vibrations), their entropy and heat capacity (k per atom), the lowest ordering's share, and the Warren–Cowley parameters of nearest shared sites (As-Ta), which are negative where unlike neighbours are commoner than by chance. Where the atoms' sizes differ much, that shell can miss the longer bonds, and since the parameters are normalised by the overall composition they can then pass their usual bounds. An ordering's symmetry copies count as arrangements here. A random arrangement's entropy is 0.138 k per atom.
100 K: E +6.5, F +6.5, S 0.000, C 0.000, lowest 100%, α 1.00
200 K: E +6.5, F +6.5, S 0.000, C 0.000, lowest 100%, α 1.00
300 K: E +6.5, F +6.5, S 0.000, C 0.000, lowest 100%, α 1.00
450 K: E +6.5, F +6.5, S 0.000, C 0.000, lowest 100%, α 1.00
600 K: E +6.5, F +6.5, S 0.000, C 0.000, lowest 100%, α 1.00
750 K: E +6.5, F +6.5, S 0.000, C 0.000, lowest 100%, α 1.00
900 K: E +6.5, F +6.5, S 0.000, C 0.000, lowest 100%, α 1.00
1050 K: E +6.5, F +6.5, S 0.000, C 0.000, lowest 100%, α 1.00
1200 K: E +6.5, F +6.5, S 0.000, C 0.000, lowest 100%, α 1.00
1500 K: E +6.5, F +6.5, S 0.000, C 0.000, lowest 100%, α 1.00
1800 K: E +6.5, F +6.5, S 0.000, C 0.000, lowest 100%, α 1.00

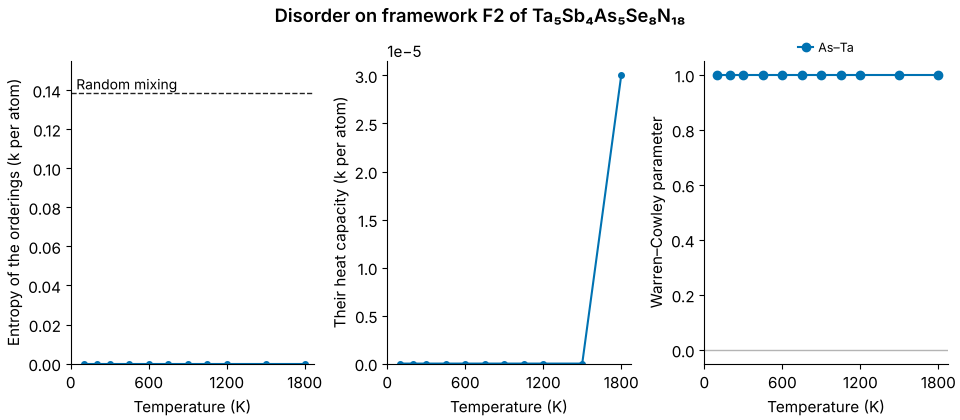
The orderings of framework F2 in equilibrium, without vibrations. Their entropy is 0.000 k per atom at 300 K and 0.000 at 900 K, against 0.138 for random mixing. A negative Warren–Cowley parameter means that unlike neighbours are commoner than by chance.

The lowest ordering of F2:
P1; a 3.559, b 11.596, c 21.680, α 96.4, β 93.4, γ 98.8
Ta 0.158 0.952 0.809
Ta 0.501 0.631 0.824
Ta 0.878 0.439 0.746
Ta 0.345 0.303 0.845
Ta 0.729 0.137 0.750
Sb 0.316 0.015 0.163
Sb 0.723 0.941 0.007
Sb 0.067 0.623 0.020
Sb 0.637 0.630 0.205
As 0.237 0.217 0.662
As 0.316 0.097 0.053
As 0.980 0.415 0.067
As 0.726 0.025 0.899
As 0.509 0.417 0.144
Se 0.342 0.435 0.653
Se 0.905 0.161 0.208
Se 0.477 0.509 0.925
Se 0.134 0.991 0.690
Se 0.100 0.781 0.890
Se 0.841 0.234 0.930
Se 0.565 0.804 0.757
Se 0.652 0.733 0.106
N 0.461 0.021 0.358
N 0.996 0.691 0.614
N 0.571 0.514 0.472
N 0.830 0.303 0.800
N 0.541 0.338 0.338
N 0.315 0.947 0.324
N 0.973 0.605 0.780
N 0.204 0.178 0.484
N 0.400 0.450 0.793
N 0.074 0.234 0.454
N 0.686 0.930 0.493
N 0.187 0.661 0.368
N 0.100 0.720 0.406
N 0.615 0.958 0.540
N 0.591 0.417 0.314
N 0.709 0.461 0.503
N 0.128 0.718 0.572
N 0.248 0.133 0.809
Ta has 5 to 7 Se/N at 1.96–2.78 Å; Sb has 1 to 4 Se at 2.56–3.92 Å (uncounted ones from 3.52, among them N); As has 0 to 2 Se at 2.40–2.73 Å; N–N contacts of 1.10 Å; As–As contacts of 2.44 Å.
Volume 21.91 Å³/atom. Energy +6.5 meV/atom.

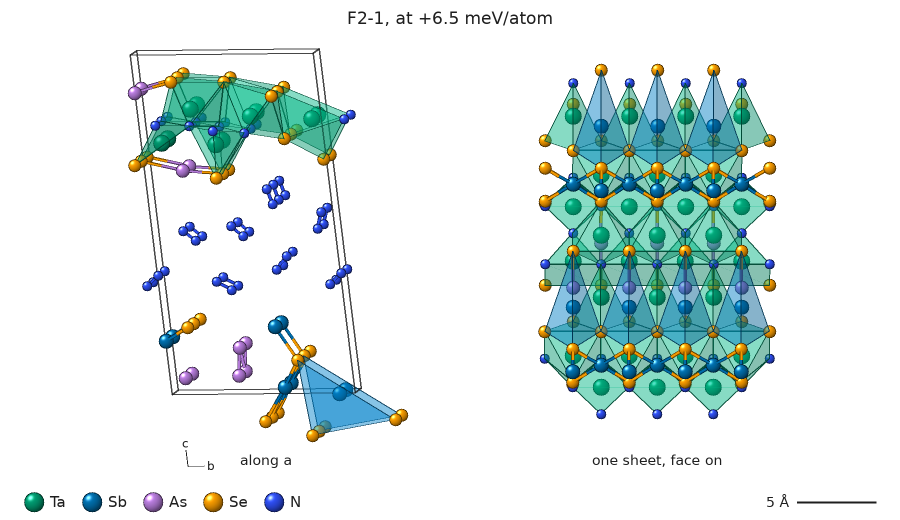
F2-1, at +6.5 meV/atom, seen along a (left) and as one sheet, face on (right), with its conventional cell outlined. Polyhedra are drawn round Ta and Sb where four to nine neighbours enclose it.

The special quasirandom structure of F2, relaxed:
P1; a 3.315, b 12.997, c 20.441, α 93.0, β 91.1, γ 97.3
Ta 0.426 0.148 0.032
Ta 0.003 0.482 0.816
Ta 0.397 0.291 0.862
Ta 0.807 0.075 0.899
Ta 0.549 0.377 0.110
Sb 0.401 0.998 0.136
Sb 0.829 0.957 0.015
Sb 0.209 0.747 0.106
Sb 0.111 0.480 0.207
As 0.383 0.283 0.661
As 0.236 0.976 0.717
As 0.633 0.713 0.857
As 0.113 0.522 0.079
As 0.850 0.203 0.729
Se 0.488 0.475 0.715
Se 0.969 0.219 0.125
Se 0.630 0.669 0.969
Se 0.275 0.075 0.617
Se 0.234 0.923 0.872
Se 0.968 0.277 0.971
Se 0.669 0.850 0.689
Se 0.713 0.735 0.199
N 0.201 0.943 0.359
N 0.058 0.644 0.600
N 0.351 0.403 0.442
N 0.910 0.302 0.806
N 0.447 0.188 0.289
N 0.248 0.940 0.306
N 0.086 0.631 0.835
N 0.814 0.182 0.483
N 0.495 0.450 0.868
N 0.827 0.145 0.434
N 0.635 0.822 0.499
N 0.910 0.606 0.378
N 0.945 0.691 0.376
N 0.676 0.906 0.492
N 0.533 0.271 0.302
N 0.422 0.415 0.495
N 0.056 0.616 0.549
N 0.348 0.139 0.856
Ta has 2 to 6 Se/N at 1.94–2.93 Å (uncounted ones from 2.93); Sb has 2 or 3 Se at 2.54–3.78 Å (uncounted ones from 3.31, among them N); As has 0 to 3 Se/N at 1.96–2.77 Å; N–N contacts of 1.10 Å; As–As contacts of 2.43 Å.
Volume 21.80 Å³/atom. Energy +210.5 meV/atom.

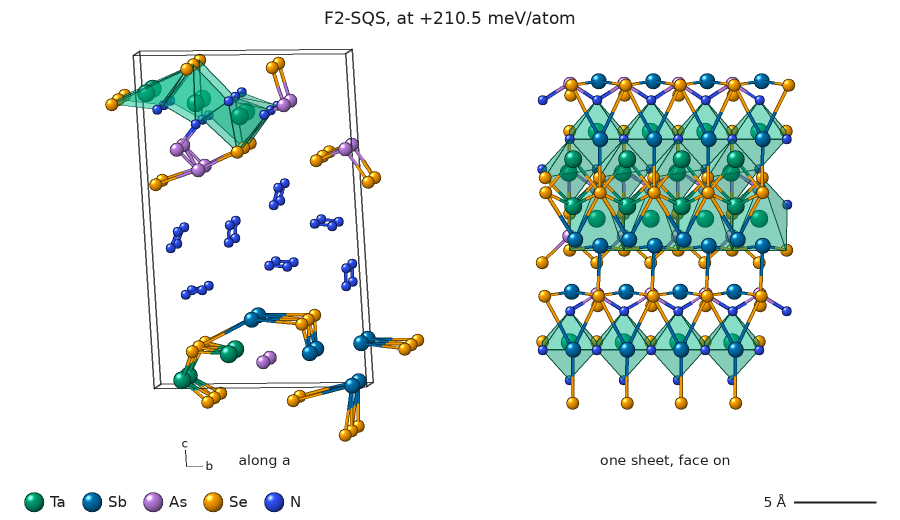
F2-SQS, at +210.5 meV/atom, seen along a (left) and as one sheet, face on (right), with its conventional cell outlined. Polyhedra are drawn round Ta where four to nine neighbours enclose it.

## Framework F3

Framework F3 was taken from state S5. In its cell of 40 atoms, As and Ta share sites, which gives 252 arrangements. With the shared sites taken as alike it has space group P1, and 1 symmetry operations map the cell on itself. Symmetry leaves 252 distinct ones, and all were relaxed. In 179 the atoms left the framework as they relaxed.

At 300 K, kT = 0.02585 eV. For F3, the 10 largest terms g exp(−ΔE/kT), with ΔE in eV for the cell of 40 atoms above its lowest ordering, and g the number of arrangements that an ordering stands for:
1 × exp(−0.0000/0.02585) = 1
1 × exp(−1.7741/0.02585) = 1.571e-30
1 × exp(−1.8686/0.02585) = 4.07e-32
1 × exp(−2.1238/0.02585) = 2.098e-36
1 × exp(−2.2982/0.02585) = 2.47e-39
1 × exp(−3.0370/0.02585) = 9.579e-52
1 × exp(−3.1098/0.02585) = 5.723e-53
1 × exp(−3.1648/0.02585) = 6.819e-54
1 × exp(−3.2200/0.02585) = 8.048e-55
1 × exp(−3.4493/0.02585) = 1.132e-58
The other 242 orderings add 0.
Z = 1, so F = −kT ln Z = 0.0000 eV for the cell, or 0.00 meV/atom. The mean ΔE is 0.0000 eV, so S = ln Z + ⟨ΔE⟩/kT = 0.000 + 0.000 = 0.000 k for the cell, against ln 252 = 5.530 k for a random arrangement.

At 900 K, kT = 0.07756 eV. For F3, the 10 largest terms g exp(−ΔE/kT), with ΔE in eV for the cell of 40 atoms above its lowest ordering, and g the number of arrangements that an ordering stands for:
1 × exp(−0.0000/0.07756) = 1
1 × exp(−1.7741/0.07756) = 1.162e-10
1 × exp(−1.8686/0.07756) = 3.44e-11
1 × exp(−2.1238/0.07756) = 1.28e-12
1 × exp(−2.2982/0.07756) = 1.352e-13
1 × exp(−3.0370/0.07756) = 9.858e-18
1 × exp(−3.1098/0.07756) = 3.854e-18
1 × exp(−3.1648/0.07756) = 1.896e-18
1 × exp(−3.2200/0.07756) = 9.302e-19
1 × exp(−3.4493/0.07756) = 4.838e-20
The other 242 orderings add 0.
Z = 1, so F = −kT ln Z = 0.0000 eV for the cell, or 0.00 meV/atom. The mean ΔE is 0.0000 eV, so S = ln Z + ⟨ΔE⟩/kT = 0.000 + 0.000 = 0.000 k for the cell, against ln 252 = 5.530 k for a random arrangement.

For F3 against temperature: the mean energy and the free energy of the arrangements (meV/atom above the lowest state, without vibrations), their entropy and heat capacity (k per atom), the lowest ordering's share, and the Warren–Cowley parameters of nearest shared sites (As-Ta), which are negative where unlike neighbours are commoner than by chance. Where the atoms' sizes differ much, that shell can miss the longer bonds, and since the parameters are normalised by the overall composition they can then pass their usual bounds. An ordering's symmetry copies count as arrangements here. A random arrangement's entropy is 0.138 k per atom.
100 K: E +6.9, F +6.9, S 0.000, C 0.000, lowest 100%, α -0.14
200 K: E +6.9, F +6.9, S 0.000, C 0.000, lowest 100%, α -0.14
300 K: E +6.9, F +6.9, S 0.000, C 0.000, lowest 100%, α -0.14
450 K: E +6.9, F +6.9, S 0.000, C 0.000, lowest 100%, α -0.14
600 K: E +6.9, F +6.9, S 0.000, C 0.000, lowest 100%, α -0.14
750 K: E +6.9, F +6.9, S 0.000, C 0.000, lowest 100%, α -0.14
900 K: E +6.9, F +6.9, S 0.000, C 0.000, lowest 100%, α -0.14
1050 K: E +6.9, F +6.9, S 0.000, C 0.000, lowest 100%, α -0.14
1200 K: E +6.9, F +6.9, S 0.000, C 0.000, lowest 100%, α -0.14
1500 K: E +6.9, F +6.9, S 0.000, C 0.000, lowest 100%, α -0.14
1800 K: E +6.9, F +6.9, S 0.000, C 0.000, lowest 100%, α -0.14

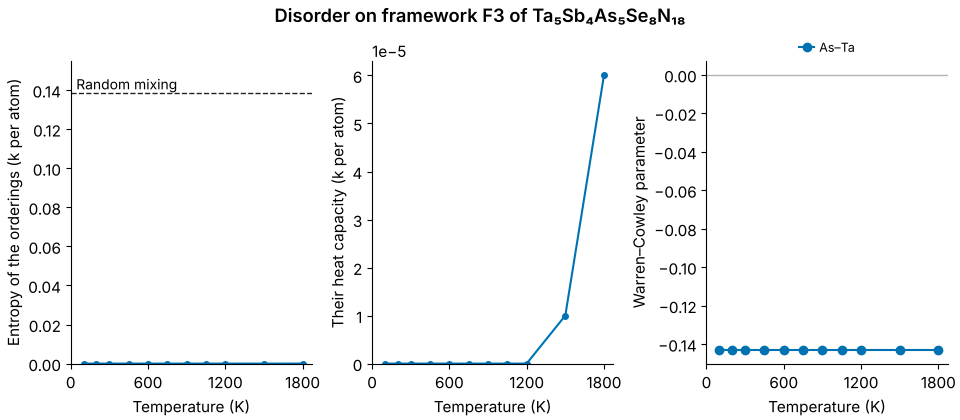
The orderings of framework F3 in equilibrium, without vibrations. Their entropy is 0.000 k per atom at 300 K and 0.000 at 900 K, against 0.138 for random mixing. A negative Warren–Cowley parameter means that unlike neighbours are commoner than by chance.

The lowest ordering of F3:
P1; a 3.563, b 11.581, c 21.646, α 96.2, β 93.1, γ 98.8
Ta 0.157 0.950 0.811
Ta 0.500 0.629 0.824
Ta 0.879 0.437 0.746
Ta 0.343 0.302 0.846
Ta 0.730 0.136 0.751
Sb 0.296 0.005 0.158
Sb 0.058 0.623 0.018
Sb 0.643 0.673 0.207
Sb 0.507 0.433 0.157
As 0.241 0.216 0.664
As 0.715 0.944 0.001
As 0.297 0.080 0.045
As 0.972 0.420 0.069
As 0.723 0.024 0.901
Se 0.347 0.434 0.653
Se 0.885 0.159 0.195
Se 0.471 0.507 0.925
Se 0.138 0.990 0.691
Se 0.096 0.778 0.891
Se 0.837 0.233 0.932
Se 0.567 0.804 0.758
Se 0.646 0.746 0.099
N 0.486 0.023 0.360
N 0.000 0.690 0.616
N 0.567 0.517 0.472
N 0.829 0.302 0.801
N 0.542 0.314 0.338
N 0.317 0.961 0.323
N 0.973 0.603 0.780
N 0.217 0.176 0.487
N 0.400 0.448 0.793
N 0.082 0.233 0.458
N 0.701 0.925 0.493
N 0.210 0.668 0.364
N 0.119 0.717 0.405
N 0.629 0.955 0.541
N 0.646 0.404 0.327
N 0.708 0.463 0.502
N 0.133 0.717 0.574
N 0.247 0.132 0.810
Ta has 5 to 7 Se/N at 1.95–2.77 Å; Sb has 1 to 4 Se at 2.56–3.93 Å (uncounted ones from 3.43, among them N); As has 0 to 2 Se at 2.41–2.72 Å; N–N contacts of 1.10 Å; As–As contacts of 2.45–2.48 Å.
Volume 21.88 Å³/atom. Energy +6.9 meV/atom.

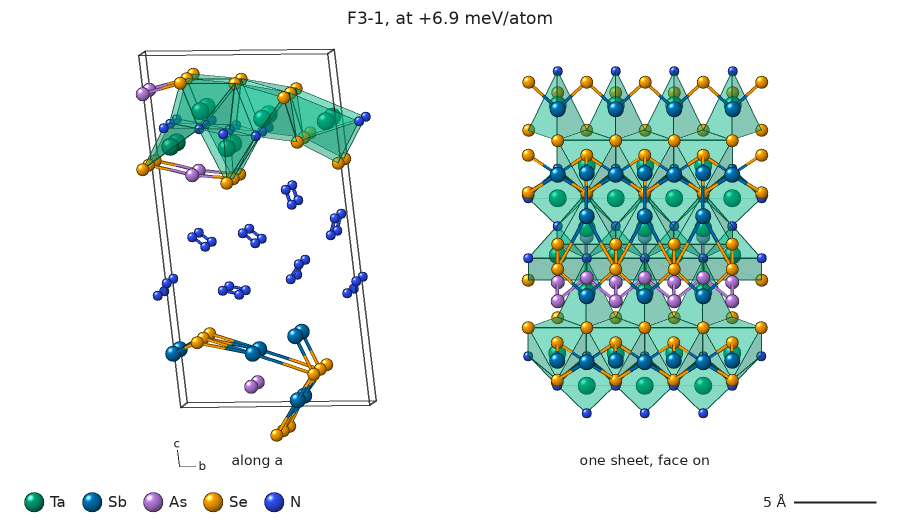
F3-1, at +6.9 meV/atom, seen along a (left) and as one sheet, face on (right), with its conventional cell outlined. Polyhedra are drawn round Ta.

The special quasirandom structure of F3, relaxed:
P1; a 3.256, b 12.919, c 21.465, α 92.5, β 92.2, γ 96.0
Ta 0.118 0.811 0.347
Ta 0.195 0.060 0.202
Ta 0.948 0.789 0.932
Ta 0.359 0.564 0.941
Ta 0.611 0.864 0.237
Sb 0.141 0.960 0.833
Sb 0.676 0.352 0.951
Sb 0.943 0.263 0.785
Sb 0.860 0.477 0.834
As 0.439 0.955 0.951
As 0.837 0.344 0.192
As 0.442 0.540 0.249
As 0.980 0.671 0.153
As 0.654 0.019 0.097
Se 0.589 0.707 0.405
Se 0.388 0.706 0.853
Se 0.858 0.506 0.028
Se 0.196 0.993 0.317
Se 0.211 0.159 0.094
Se 0.444 0.730 0.016
Se 0.769 0.193 0.256
Se 0.040 0.150 0.878
N 0.618 0.998 0.668
N 0.452 0.391 0.391
N 0.026 0.504 0.516
N 0.514 0.720 0.196
N 0.723 0.727 0.695
N 0.566 0.075 0.652
N 0.373 0.396 0.232
N 0.173 0.884 0.529
N 0.935 0.550 0.197
N 0.135 0.833 0.568
N 0.868 0.121 0.512
N 0.500 0.354 0.637
N 0.473 0.322 0.589
N 0.804 0.105 0.462
N 0.652 0.647 0.674
N 0.078 0.581 0.539
N 0.392 0.311 0.407
N 0.112 0.906 0.186
Ta has 3 to 5 Se/N at 1.99–2.87 Å; Sb has 1 or 2 Se at 2.55–3.48 Å (uncounted ones from 3.33); As has 0 to 3 Se/N at 1.85–2.44 Å; N–N contacts of 1.10 Å.
Volume 22.41 Å³/atom. Energy +263.2 meV/atom.

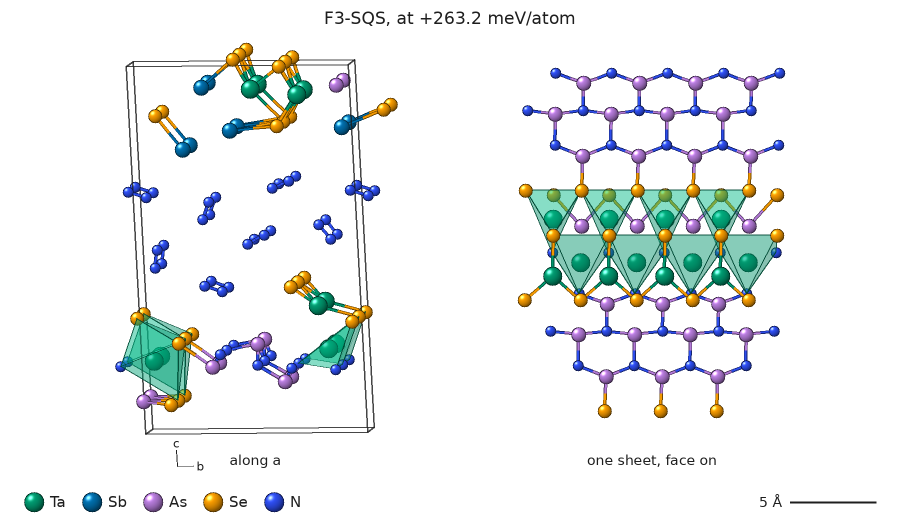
F3-SQS, at +263.2 meV/atom, seen along a (left) and as one sheet, face on (right), with its conventional cell outlined. Polyhedra are drawn round Ta where four to nine neighbours enclose it.

## Competing phases

115 phases of these elements were relaxed in the same potential. They are known or predicted structures, some with an element swapped. The lowest mixture of them with the composition Ta5Sb4As5Se8N18, by shares of the atoms, with formation energies in eV per atom:
0.0833 of As2Se3 (P21/c), -0.1424
0.2500 of Sb2Se3 (Pnma), -0.2854
0.0917 of As (R-3m), 0.0000
0.2625 of N2 (Pa-3), 0.0000
0.3125 of Ta2N3 (Pnma), -1.1111
The mixture's formation energy is -0.4305 and that of the lowest state of Ta5Sb4As5Se8N18 is -0.2966 eV per atom, so the crystal lies 133.8 meV/atom above the mixture at 0 K, without zero-point energy. At 0 K in this potential, Ta5Sb4As5Se8N18 is unstable against decomposition into As2Se3, Sb2Se3, As, N2 and Ta2N3. A competing phase that the list lacks would raise that height.

Other phases, with the space group that each started in, its formation energy in eV per atom and its height in meV per atom above that mixture's plane:
N2 (P42/mnm) 0.000, 0
N2 (R-3c) 0.002, +2
Ta3N5 (Cmcm) -1.040, +2
AsSe (P21/c) -0.115, +4
As (Cmce) 0.004, +4
AsSe (C2/c) -0.106, +13
SbAsSe3 (Pnma) -0.193, +20
As2Se3 (C2/m) -0.121, +21
Sb2Se3 (C2/m) -0.263, +23
As2Se3 (P21/m) -0.120, +23
As8Se9 (P2/c) -0.103, +23
Sb2Se3 (R-3m) -0.262, +23
As2Se3 (P-1) -0.118, +24
As4Se5 (P21/m) -0.106, +26
As4Se3 (Pnma) -0.074, +28
SbAs3Se6 (P21/m) -0.145, +33
Sb2AsSe2 (C2/m) -0.202, +36
SbSe2 (C2/m) -0.237, +40
As16Se17 (P1) -0.081, +41
As4Se3 (R-3m) -0.060, +42
AsSe (P-3m1) -0.076, +42
SbAs11 (P1) 0.013, +42
As8Se9 (R-3m) -0.083, +43
AsSe2 (C2) -0.104, +54
AsSe2 (P21) -0.103, +55
SbAs7 (Pm) 0.013, +58
As4Se5 (Pna21) -0.066, +66
Sb8Se9 (R-3m) -0.227, +66
Ta5N6 (P63/mcm) -1.191, +72
AsSe2 (C2/m) -0.076, +82
SbSe (P-3m1) -0.214, +84
Ta4N5 (I4/m) -1.145, +90
TaSe3 (P21/m) -0.778, +94
TaSe3 (P21/m) -0.771, +101
SbAs3 (R-3m) 0.013, +102
SbAs3 (R3m) 0.017, +106
SbSe (P21/c) -0.191, +107
As2Se5 (P21/c) -0.060, +109
SbSe2 (P-3m1) -0.157, +120
As (Pm-3m) 0.123, +123
Sb4Se3 (R-3m) -0.181, +125
As5Se8 (F-43m) -0.019, +127
Sb5Se8 (F-43m) -0.154, +129
TaSe2 (P63/mmc) -0.953, +132
TaSe2 (P-6m2) -0.952, +133
TaN (P-6m2) -1.256, +133
TaSe2 (R3m) -0.950, +134
Sb2Se5 (P21/c) -0.135, +137
TaN (P-62m) -1.241, +148
Ta2Se9 (P-1) -0.547, +152
Ta2Se9 (C2/c) -0.547, +152
SbAs2 (C2/m) 0.036, +155
TaSe4 (P4/mcc) -0.587, +158
SbAs (R3m) -0.010, +169
Sb2Se (P-3m1) -0.140, +177
TaSe5 (Cmcm) -0.465, +195
TaSe2 (Cmcm) -0.873, +212
Sb8Se3 (R-3m) -0.113, +212
Ta7Se12 (C2/m) -0.941, +233
SbAs (Fm-3m) 0.055, +234
Sb10Se3 (R-3m) -0.094, +235
Se (P3221) 0.000, +237
Se (P3121) 0.000, +237
Se (P21/c) 0.020, +257
Sb16Se3 (R-3m) -0.063, +275
Sb3As (Pmm2) 0.032, +300
Ta5Se8 (C2/m) -0.890, +324
TaAs2 (C2/m) -0.593, +333
Ta2Se3 (P21/m) -0.906, +348
Ta2Se3 (C2/m) -0.902, +351
Sb (R-3m) 0.000, +357
Ta2Se3 (C2/m) -0.870, +384
Sb (Pm-3m) 0.044, +401
Sb (Pmma) 0.044, +401
Ta3Se4 (P63/m) -0.877, +449
Ta3AsSe3 (P63/m) -0.837, +455
TaAs (I41md) -0.687, +702
TaAs (P-6m2) -0.686, +703
TaAs (Pnma) -0.631, +758
Ta2N (P-31m) -0.990, +862
TaSb2 (C2/m) -0.270, +894
Ta5As4 (I4/m) -0.610, +933
Ta2N (P-3m1) -0.882, +970
Ta4As3 (Cmcm) -0.551, +1036
Ta3Se2 (Aem2) -0.650, +1112
Ta7As4 (C2/m) -0.506, +1262
Ta2As (Pnnm) -0.524, +1328
Ta2Se (P4/nmm) -0.546, +1385
Ta2Se (C2/m) -0.520, +1411
Ta2Se (Pbcm) -0.510, +1421
Ta5Sb4 (I4/m) -0.265, +1437
Ta5Se2 (I4/mmm) -0.471, +1581
Ta3As (P42/n) -0.446, +1638
Ta3As (P42/nbc) -0.446, +1638
Ta3As (C2/c) -0.437, +1646
Ta3Se (P4/nmm) -0.413, +1729
Ta3Sb (Pm-3n) -0.193, +1979
Ta8N (P42/mnm) -0.324, +2146
Ta6Se (P4/nmm) -0.233, +2182
Ta5Sb (Cmmm) -0.082, +2293
Ta32N3 (P2/m) -0.243, +2296
Ta7Sb (F4132) -0.126, +2349
Ta15Sb (Fm-3) -0.059, +2567
Ta (Im-3m) 0.000, +2778
Ta (P-421m) 0.008, +2786
Ta (P42/mnm) 0.008, +2786

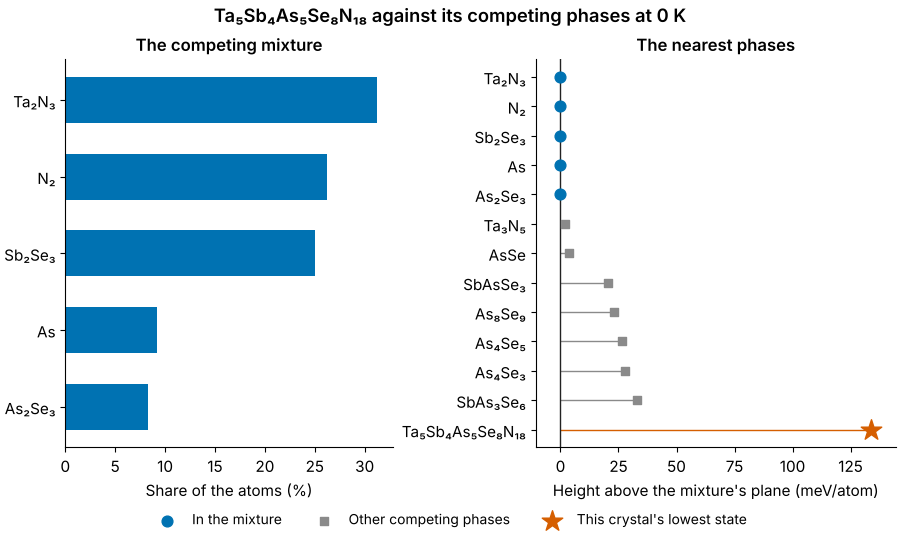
At 0 K the lowest state of Ta5Sb4As5Se8N18 lies 133.8 meV/atom above the lowest mixture of the competing phases that were tried, which by shares of the atoms is 31% Ta2N3, 26% N2, 25% Sb2Se3, 9.2% As and 8.3% As2Se3. On the right, the lowest form of each nearby phase is set against a plane through the mixture's energies.

## The polymorphs against temperature

A polymorph is one ordered structure, or one framework with all its orderings, and states of nearly the same structure count as one. Its free energy is its static energy, with the free energy of its own orderings if it has any, plus harmonic vibrations, which for a framework are interpolated between those of up to three orderings. The symmetry copies of a framework's lowest ordering don't count as entropy in it, though some may remain where its symmetry wasn't found. Polymorphs don't mix: at each temperature the crystal takes the one of lowest free energy. The harmonic estimate flatters floppy frameworks, above all when hot, and knows nothing of melting. Orderings are worked out for only a few frameworks at most, so any other polymorph has no entropy of mixing, and its free energy is an upper bound.

The polymorphs in order of free energy at 300 K, with the space group (at a tolerance of its own, so it can differ from the other tables') and the volume in Å³/atom of the lowest state, and the energy in meV per atom above the products: static, and then the free energy at 100, 300, 600 and 900 K:
F1, P1, 21.99: +133.8; +135.9, +156.2, +189.9, +242.8 (orderings of one framework)
S3, P1, 21.90: +139.5; +140.8, +159.9, +191.7, +242.7
S2, P1, 21.93: +138.5; +140.3, +160.2, +193.3, +245.6
F2, P1, 21.91: +140.3; +141.8, +161.1, +193.2, +244.6 (orderings of one framework)
F3, P1, 21.88: +140.7; +142.2, +161.5, +193.7, +245.1 (orderings of one framework)
S11, P1, 22.92: +143.1; +144.3, +162.9, +194.0, +244.4
S10, P1, 22.18: +142.7; +144.1, +163.2, +195.2, +246.3
S8, P1, 22.11: +141.5; +143.4, +163.4, +196.6, +249.1
S12, P1, 23.11: +143.6; +144.8, +163.5, +194.7, +245.2
S7, P1, 22.48: +141.5; +143.5, +163.6, +197.0, +249.6
S6, P1, 21.94: +141.1; +143.2, +163.9, +198.0, +251.4
S17, P1, 22.50: +145.0; +146.1, +164.7, +195.8, +246.1
S16, P1, 22.41: +144.9; +146.1, +164.7, +195.9, +246.2
S9, P1, 22.00: +142.5; +144.5, +164.9, +198.6, +251.6
S21, P1, 22.60: +145.4; +146.4, +165.1, +196.2, +246.6
S32, P1, 23.09: +148.1; +148.7, +166.2, +195.7, +244.4
S35, P1, 22.49: +148.9; +149.5, +167.2, +196.8, +245.7
S41, P1, 23.13: +149.5; +150.3, +168.4, +198.7, +248.2
The gases considered don't include As4 vapour, so the hot values may put the products too high, and the crystal too stable.

Would Ta5Sb4As5Se8N18 split into other compounds? At each temperature in K, its lowest polymorph, that polymorph's free energy in meV per atom above the products', so that it splits where this is positive, and the reaction:
0 (static): S1, +133.8; 6 Ta5Sb4As5Se8N18 → 4 As2Se3 + 12 Sb2Se3 + 22 As + 63 N (as solid N2) + 15 Ta2N3
100: F1, +135.9; 12 Ta5Sb4As5Se8N18 → 8 As2Se3 + 24 Sb2Se3 + 44 As + 30 Ta2N3 + 63 N2 (gas)
200: F1, +146.8; 12 Ta5Sb4As5Se8N18 → 8 As2Se3 + 24 Sb2Se3 + 44 As + 30 Ta2N3 + 63 N2 (gas)
300: F1, +156.2; 12 Ta5Sb4As5Se8N18 → 8 As2Se3 + 24 Sb2Se3 + 44 As + 30 Ta2N3 + 63 N2 (gas)
450: F1, +172.9; Ta5Sb4As5Se8N18 → 2 Sb2Se3 + 5 As + 2 Ta2N3 + TaSe2 + 6 N2 (gas)
600: F1, +189.9; 5 Ta5Sb4As5Se8N18 → 10 Sb2Se3 + 4 Ta5N6 + 25 As + 5 TaSe2 + 33 N2 (gas)
750: F1, +212.2; 5 Ta5Sb4As5Se8N18 → Ta5N6 + 5 As + 20 SbAs + 20 TaSe2 + 42 N2 (gas)
900: S3, +242.7; 5 Ta5Sb4As5Se8N18 → Ta5N6 + 5 As + 20 SbAs + 20 TaSe2 + 42 N2 (gas)
The gases considered don't include As4 vapour, so the hot rows may put the products too high, and the crystal too stable.

In this potential, at 100, 200 and 300 K Ta5Sb4As5Se8N18 is unstable, and would split into As, As2Se3, Sb2Se3, Ta2N3 and N2 gas; at 450 K it is unstable, and would split into As, Sb2Se3, Ta2N3, TaSe2 and N2 gas; at 600 K it is unstable, and would split into As, Sb2Se3, Ta5N6, TaSe2 and N2 gas; at 750 and 900 K it is unstable, and would split into As, SbAs, Ta5N6, TaSe2 and N2 gas. The products are the lowest mixture of the competing phases at each temperature, as ordered harmonic solids or ideal gases at 1 bar. There are no liquids, so a temperature at which a gas appears is rough. They form no solid solutions, which flatters a hot crystal. Nothing here says how fast it would split. N2 had over 1% of imaginary modes in a small supercell, which were counted as real, so the products' free energy is rough.

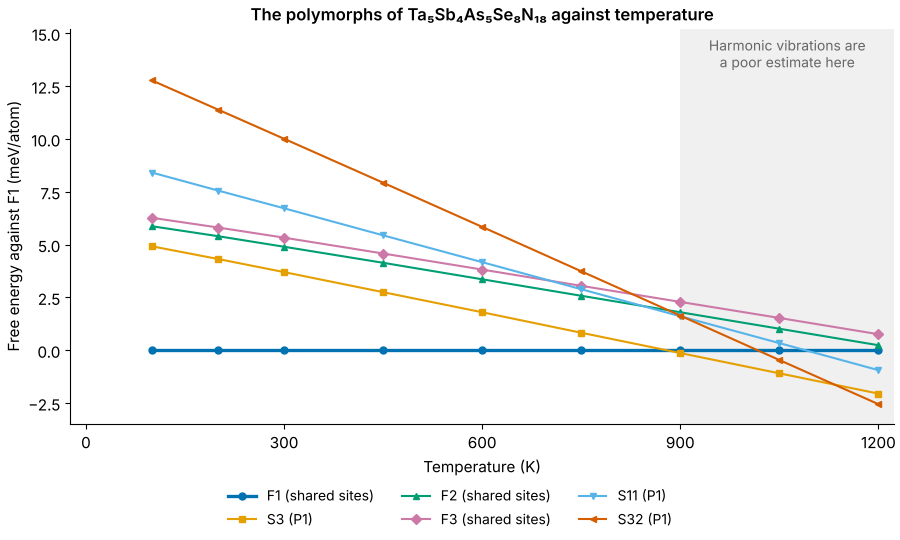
The free energies of the 6 polymorphs that come nearest to the lowest at some temperature up to 900 K, each with harmonic vibrations and any orderings of its own. The lowest is F1 from 100 to 750 K and S3 at 900 K. The next is S3 at 300 K, 3.7 meV/atom higher, and F1 at 900 K, 0.1 meV/atom higher.

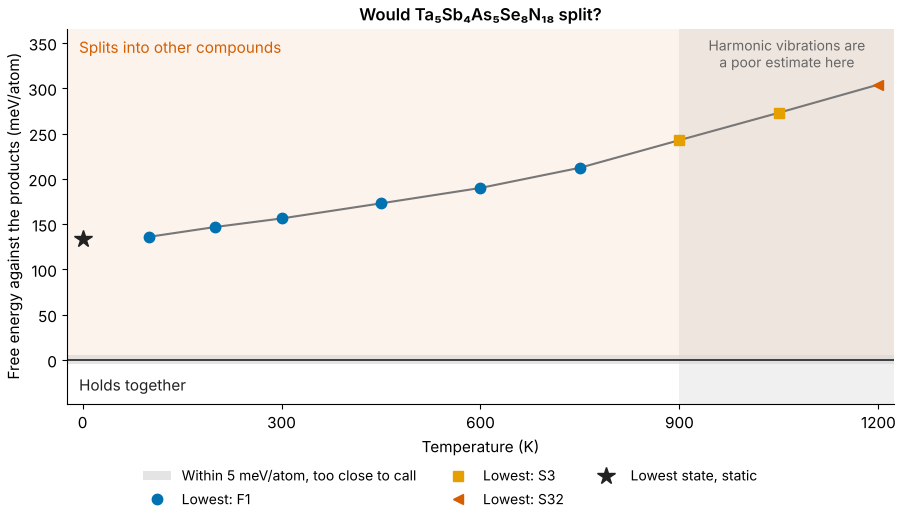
The free energy of the lowest polymorph against the lowest products at each temperature, in the learned potential with harmonic vibrations on both sides. It lies at +156.2 meV/atom at 300 K and +242.7 at 900 K. The products are As, As2Se3, Sb2Se3, Ta2N3 and N2 gas at 300 K, and As, SbAs, Ta5N6, TaSe2 and N2 gas at 900 K. By 1200 K they are Sb, SbAs, TaAs2, TaSe2 and N2 gas. They form no solid solutions, and nothing is allowed to melt.
